# Optical properties: SrNb5Pt3, polymorph F1

SrNb5Pt3 is treated as an alloy, with no charges.

Values are for ordering F1-1 (P1) alone. It stands for 100% of this polymorph's weight at 300 K, which includes any orderings that have no DFT of their own.



### Set-up

The cell has 36 atoms, and these vectors in Å, which fix the axes x, y and z and all fractional coordinates: a₁ = (6.4308, 0.0000, 0.0005); a₂ = (0.0001, 6.6876, -0.0001); a₃ = (1.6071, 1.6721, 15.6036). The ground state is that of r²SCAN+rVV10 in VASP, at 600 eV on a 5×5×2 mesh, with 516 valence electrons.

```
       N       E                     dE             d eps       ncg     rms          rms(c)
DAV:   1    -0.161540990204E+04   -0.16154E+04   -0.87960E+02 25872   0.104E+02    0.101E+02
DAV:   2    -0.288579745450E+04   -0.12704E+04   -0.18042E+04 24736   0.162E+02    0.346E+02
DAV:   3    -0.144191883009E+04    0.14439E+04   -0.28999E+03 22776   0.157E+02    0.157E+02
DAV:   4    -0.120218102719E+04    0.23974E+03   -0.13558E+03 23472   0.663E+01    0.729E+01
DAV:   5    -0.122617671836E+04   -0.23996E+02   -0.67835E+02 23416   0.497E+01    0.733E+01
DAV:   6    -0.123376954183E+04   -0.75928E+01   -0.15518E+02 23112   0.243E+01    0.668E+01
DAV:   7    -0.123406457395E+04   -0.29503E+00   -0.33389E+01 22496   0.136E+01    0.632E+01
DAV:   8    -0.123389037114E+04    0.17420E+00   -0.58574E+00 23120   0.523E+00    0.556E+01
DAV:   9    -0.123390661124E+04   -0.16240E-01   -0.12684E+01 24552   0.102E+01    0.316E+01
DAV:  10    -0.122548529900E+04    0.84213E+01   -0.28448E+01 24720   0.115E+01    0.279E+01
DAV:  11    -0.122793602076E+04   -0.24507E+01   -0.96980E+00 23592   0.913E+00    0.250E+01
DAV:  12    -0.122710223966E+04    0.83378E+00   -0.16651E+00 21072   0.350E+00    0.276E+01
DAV:  13    -0.122802752582E+04   -0.92529E+00   -0.57619E-01 23920   0.244E+00    0.297E+01
DAV:  14    -0.122557720840E+04    0.24503E+01   -0.72008E+00 24488   0.736E+00    0.127E+01
DAV:  15    -0.122559870679E+04   -0.21498E-01   -0.25229E+00 22848   0.388E+00    0.114E+01
DAV:  16    -0.122566221183E+04   -0.63505E-01   -0.45569E-01 22216   0.225E+00    0.102E+01
DAV:  17    -0.122540882369E+04    0.25339E+00   -0.41322E-01 24584   0.171E+00    0.770E+00
DAV:  18    -0.122541786850E+04   -0.90448E-02   -0.21386E-01 23840   0.105E+00    0.504E+00
DAV:  19    -0.122540507699E+04    0.12792E-01   -0.77525E-02 23528   0.878E-01    0.410E+00
DAV:  20    -0.122538434271E+04    0.20734E-01   -0.59408E-02 24776   0.700E-01    0.357E+00
DAV:  21    -0.122538695416E+04   -0.26115E-02   -0.10148E-02 20616   0.253E-01    0.345E+00
DAV:  22    -0.122538738630E+04   -0.43214E-03   -0.23684E-03 24136   0.135E-01    0.335E+00
DAV:  23    -0.122538299065E+04    0.43956E-02   -0.53317E-03 24392   0.185E-01    0.274E+00
DAV:  24    -0.122537855436E+04    0.44363E-02   -0.15022E-02 24176   0.341E-01    0.145E+00
DAV:  25    -0.122537816947E+04    0.38489E-03   -0.97372E-03 23680   0.246E-01    0.109E+00
DAV:  26    -0.122537826124E+04   -0.91769E-04   -0.22067E-03 23728   0.139E-01    0.108E+00
DAV:  27    -0.122537841254E+04   -0.15129E-03   -0.13004E-03 23272   0.816E-02    0.928E-01
DAV:  28    -0.122537829992E+04    0.11262E-03   -0.52343E-04 22232   0.606E-02    0.702E-01
DAV:  29    -0.122537820734E+04    0.92581E-04   -0.40351E-04 23152   0.662E-02    0.551E-01
DAV:  30    -0.122537804793E+04    0.15941E-03   -0.17170E-04 20200   0.396E-02    0.390E-01
DAV:  31    -0.122537812066E+04   -0.72732E-04   -0.58392E-05 15392   0.230E-02    0.369E-01
DAV:  32    -0.122537808623E+04    0.34434E-04   -0.85069E-06  9688   0.114E-02    0.360E-01
DAV:  33    -0.122537811314E+04   -0.26911E-04   -0.27266E-06  9200   0.730E-03    0.364E-01
DAV:  34    -0.122537793161E+04    0.18153E-03   -0.86277E-05 16352   0.245E-02    0.317E-01
DAV:  35    -0.122537764701E+04    0.28460E-03   -0.39392E-04 19808   0.454E-02    0.205E-01
DAV:  36    -0.122537769032E+04   -0.43306E-04   -0.70044E-05 15288   0.288E-02    0.180E-01
DAV:  37    -0.122537765283E+04    0.37491E-04   -0.15228E-05  9680   0.159E-02    0.167E-01
DAV:  38    -0.122537764388E+04    0.89435E-05   -0.26769E-05 11872   0.944E-03
   1 F= -.12253776E+04 E0= -.12253203E+04  d E =-.114705E+00
```

Its density was then held while many empty bands were found on other meshes. ε₂ is the sum of the squared dipoles of all the vertical transitions at each energy, broadened by Gaussians of 0.2 eV, and ε₁ follows from it by the Kramers–Kronig relation. This treats electrons and holes as independent, so it has no excitons, no local fields and no transitions that need a phonon. These are the optical run's main settings.

```
ENCUT = 600
NBANDS = 452
ISMEAR = 0
SIGMA = 0.2
METAGGA = R2SCAN
LUSE_VDW = True
BPARAM = 11.95
CPARAM = 0.0093
ICHARG = 11
LOPTICS = True
OMEGAMAX = 120
NEDOS = 12001
CSHIFT = 0.01
```

### Convergence

Bands cross the Fermi level, so there is no gap, and the free electrons screen light with a plasma energy ωp, which their velocities at the Fermi level set. The run has no spin. Magnetic order or a larger cell, which it doesn't allow, could open a gap. A run is complete up to its top band's lowest level, measured from the Fermi level, and VASP rounds the number of bands up to suit its processors.

On the 3×2×2 mesh VASP gives this tensor of ωp², in eV²:

```
 plasma frequency squared (from intraband transitions)
      11.493      -0.034      -0.112
      -0.034       0.520       0.003
      -0.112       0.003       0.160
```

On the 3×3×2 mesh VASP gives this tensor of ωp², in eV²:

```
 plasma frequency squared (from intraband transitions)
       6.058       0.089      -0.034
       0.089       7.234      -0.057
      -0.034      -0.057       0.414
```

On the 4×3×2 mesh VASP gives this tensor of ωp², in eV²:

```
 plasma frequency squared (from intraband transitions)
       4.572       0.053      -0.011
       0.053       6.933      -0.076
      -0.011      -0.076       0.383
```

| Mesh | Distinct points | Bands | Complete to (eV) | ωp² along x (eV²) | Along y | Along z |
| --- | --- | --- | --- | --- | --- | --- |
| 3×2×2 | 8 | 464 | 18.27 | 11.49 | 0.52 | 0.16 |
| 3×3×2 | 10 | 464 | 18.29 | 6.06 | 7.23 | 0.41 |
| 4×3×2 | 14 | 464 | 18.2 | 4.57 | 6.93 | 0.38 |

A metal's sums are rough, so the meshes are averaged. The free electrons add −ωp² / (ω (ω + iγ)) to the tensor, with an assumed damping γ of 0.1 eV. VASP's mean ωp² is 4.196 eV², whose root is 2.05 eV. That is rough, and its filling is smeared by 0.2 eV. The calculation of the carriers, which interpolates the bands to a far denser mesh, gave principal plasma energies of 0.681, 2.287 and 2.324 eV. Those are used from here on, along their own axes: 0.681 eV along (0.01, 0.00, 1.00), 2.287 eV along (1.00, -0.07, -0.01) and 2.324 eV along (0.07, 1.00, 0.00).

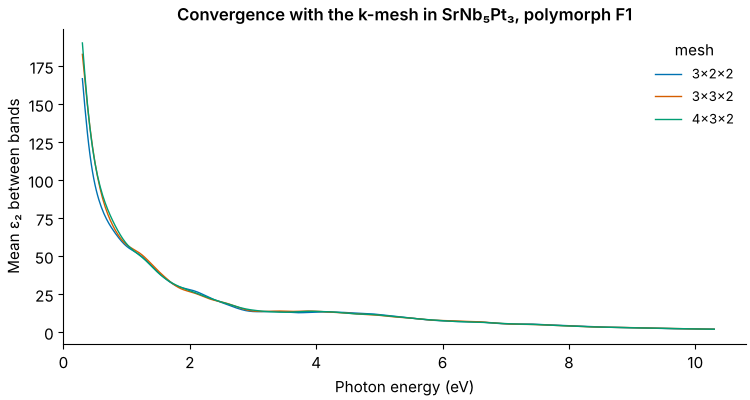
The mean ε₂ of transitions between bands on each k-mesh, as calculated, with no shift and no further smoothing.

### The spectrum

 These are rows of VASP's imaginary part, every 0.1 eV and then every 0.5, on the 4×3×2 mesh, which has only the transitions between bands.

```
  frequency dependent IMAGINARY DIELECTRIC FUNCTION (independent particle, no local field effects) density-density
     E(ev)      X         Y         Z
    0.100000  274.990057  187.243534   72.143911
    0.200000  341.296279  247.621913  102.137273
    0.300000  262.164474  212.849131   95.951614
    0.400000  182.596846  162.767353   79.810118
    0.500000  140.527756  125.657504   67.365296
    0.600000  115.251872  103.180628   60.343077
    0.700000   94.101860   91.897366   56.533150
    0.800000   76.764121   83.923240   54.294800
    0.900000   64.814778   74.067793   53.242766
    1.000000   57.893464   63.878559   52.606421
    1.100000   54.347264   56.457449   51.204343
    1.200000   51.861431   51.411849   49.094954
    1.300000   48.440365   46.342391   46.965429
    1.400000   44.025761   40.711667   44.592122
    1.500000   39.558609   36.140961   41.438480
    1.600000   35.431734   33.871451   37.545831
    1.700000   31.982394   33.132407   33.495009
    1.800000   29.643536   32.344390   30.022194
    1.900000   28.183144   31.089539   27.416298
    2.000000   26.929275   29.688051   25.493099
    2.100000   25.494304   27.862336   24.100746
    2.200000   23.942875   25.404720   23.186698
    2.300000   22.476468   22.891924   22.503703
    2.400000   20.955991   20.866614   21.778427
    2.500000   19.196793   19.338704   21.090199
    2.600000   17.361443   18.026919   20.472917
    2.700000   15.722780   16.728506   19.619047
    2.800000   14.517774   15.526708   18.399143
    2.900000   13.849343   14.564773   17.163472
    3.000000   13.581503   13.812060   16.207176
    3.100000   13.480123   13.144288   15.497559
    3.200000   13.393452   12.575366   15.000382
    3.300000   13.315661   12.300394   14.595185
    3.400000   13.296376   12.374380   14.071041
    3.500000   13.372424   12.581348   13.571759
    3.600000   13.607170   12.646623   13.514648
    3.700000   14.029037   12.462861   13.936379
    3.800000   14.473865   12.225810   14.376692
    3.900000   14.581829   12.170557   14.562754
    4.000000   14.203539   12.218701   14.693749
    4.100000   13.628105   12.185494   14.961501
    4.200000   13.148781   12.035017   15.186746
    4.300000   12.786302   11.778020   15.050797
    4.400000   12.439237   11.463838   14.550468
    4.500000   12.017183   11.194033   14.017656
    4.600000   11.604364   10.984043   13.701096
    4.700000   11.430974   10.796678   13.544668
    4.800000   11.447263   10.666186   13.360718
    4.900000   11.258938   10.598001   13.036943
    5.000000   10.712814   10.494378   12.583305
    5.100000   10.132800   10.298793   12.057393
    5.200000    9.832620   10.023631   11.486235
    5.300000    9.702505    9.653301   10.907028
    5.400000    9.439691    9.203948   10.383253
    5.500000    9.011843    8.786471    9.930202
    5.600000    8.598663    8.455927    9.489378
    5.700000    8.298539    8.153753    9.005378
    5.800000    8.104644    7.850727    8.511558
    5.900000    7.933287    7.575526    8.091981
    6.000000    7.671915    7.338808    7.763287
    6.100000    7.321374    7.155688    7.473471
    6.200000    7.003398    7.055791    7.201444
    6.300000    6.796628    7.026640    6.946258
    6.400000    6.692072    7.017368    6.701336
    6.500000    6.645197    6.967803    6.480646
    6.600000    6.549846    6.828485    6.280862
    6.700000    6.292017    6.605847    6.096472
    6.800000    5.921627    6.350571    5.965270
    6.900000    5.605983    6.088724    5.885725
    7.000000    5.389620    5.827606    5.775416
    7.100000    5.217053    5.602790    5.609919
    7.200000    5.081416    5.450698    5.491230
    7.300000    4.972390    5.364621    5.472742
    7.400000    4.835232    5.291361    5.459971
    7.500000    4.655233    5.167633    5.365063
    7.600000    4.480186    4.967457    5.190842
    7.700000    4.344391    4.712383    4.962828
    7.800000    4.230684    4.466329    4.698115
    7.900000    4.110782    4.287053    4.420226
    8.000000    3.975637    4.169809    4.180823
    8.100000    3.829916    4.063946    4.017271
    8.200000    3.674663    3.902431    3.896831
    8.300000    3.500819    3.656082    3.788321
    8.400000    3.323493    3.397223    3.715648
    8.500000    3.184767    3.231279    3.679270
    8.600000    3.091800    3.178312    3.638945
    8.700000    3.007334    3.170500    3.570864
    8.800000    2.908182    3.120311    3.476580
    8.900000    2.808069    3.002115    3.365046
    9.000000    2.720581    2.878156    3.229766
    9.100000    2.655005    2.801587    3.069255
    9.200000    2.626252    2.749708    2.929406
    9.300000    2.612172    2.683275    2.842724
    9.400000    2.559889    2.600811    2.784341
    9.500000    2.454080    2.522061    2.730500
    9.600000    2.326861    2.446420    2.677737
    9.700000    2.218530    2.361113    2.618939
    9.800000    2.138100    2.278656    2.544599
    9.900000    2.064283    2.217042    2.455805
   10.000000    1.992051    2.164798    2.367412
   10.100000    1.932198    2.090423    2.294856
   10.200000    1.872342    1.971833    2.244775
   10.300000    1.789681    1.818550    2.213931
   10.500000    1.634276    1.545625    2.123009
   11.000000    1.489481    1.361373    1.747018
   11.500000    1.589958    1.514499    1.514755
   12.000000    1.634486    1.601031    1.596169
   12.500000    1.482724    1.495260    1.737525
   13.000000    1.700455    1.752966    1.590447
   13.500000    1.671626    1.682164    1.570500
   14.000000    1.524159    1.561124    1.587712
   14.500000    1.509910    1.616376    1.520855
   15.000000    1.537540    1.828427    1.584194
   15.500000    1.568647    1.683359    1.638244
   16.000000    1.660988    1.746013    1.704484
   16.500000    1.636621    1.730416    1.808324
   17.000000    1.817059    1.780796    1.806105
   17.500000    1.737609    1.667012    1.736164
   18.000000    1.485931    1.364245    1.469570
```

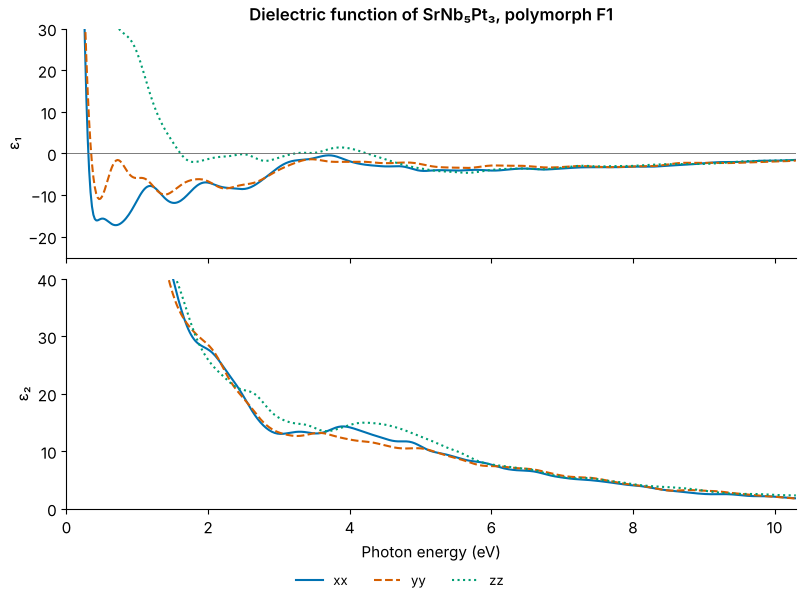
The real (top) and imaginary (bottom) diagonal parts of the dielectric tensor from independent transitions in r²SCAN+rVV10, with the free electrons' term. It is drawn from 0.1 eV, with the scales cut.

The table gives the tensor that results, in the axes above, each value as a mean over 0.02 eV. The complex index is n + ik = √ε, the absorption coefficient is α = 4πk/λ, and the reflectance face on is |(√ε − 1)/(√ε + 1)|². In the table n, k and α are those of the mean of the tensor's diagonal, and R is the mean over its three principal polarisations.

| Energy (eV) | ε₁ xx | ε₁ yy | ε₁ zz | ε₂ xx | ε₂ yy | ε₂ zz | n | k | α (1/µm) | R (%) |
| --- | --- | --- | --- | --- | --- | --- | --- | --- | --- | --- |
| 0.2 | 80.39 | 66.47 | 105.14 | 357.98 | 293.98 | 100.14 | 13.198 | 9.497 | 19.25 | 80.7 |
| 0.3 | 3.51 | 14.76 | 68.41 | 260.16 | 223.63 | 93.13 | 10.568 | 9.099 | 27.67 | 79.3 |
| 0.4 | -15.74 | -8.10 | 48.73 | 182.25 | 162.33 | 78.62 | 8.649 | 8.155 | 33.06 | 77.3 |
| 0.5 | -15.66 | -10.41 | 39.76 | 139.97 | 120.52 | 67.62 | 7.551 | 7.242 | 36.70 | 75.3 |
| 0.6 | -16.49 | -5.36 | 34.44 | 114.53 | 96.30 | 60.57 | 6.883 | 6.571 | 39.96 | 73.4 |
| 0.7 | -17.23 | -1.70 | 30.88 | 94.97 | 84.49 | 55.43 | 6.418 | 6.100 | 43.28 | 71.9 |
| 0.8 | -16.34 | -2.74 | 28.99 | 79.58 | 77.11 | 52.17 | 6.041 | 5.762 | 46.72 | 70.9 |
| 0.9 | -14.18 | -5.20 | 27.39 | 67.80 | 69.09 | 51.47 | 5.723 | 5.485 | 50.04 | 70.0 |
| 1.0 | -11.20 | -5.90 | 24.10 | 59.43 | 61.53 | 52.37 | 5.484 | 5.267 | 53.39 | 69.2 |
| 1.1 | -8.57 | -6.01 | 18.84 | 54.46 | 56.38 | 52.52 | 5.286 | 5.150 | 57.42 | 68.5 |
| 1.2 | -7.84 | -7.39 | 13.31 | 51.68 | 52.34 | 50.75 | 5.047 | 5.111 | 62.16 | 68.2 |
| 1.3 | -9.10 | -9.24 | 8.83 | 48.93 | 47.49 | 47.75 | 4.743 | 5.066 | 66.75 | 68.0 |
| 1.4 | -10.91 | -9.87 | 5.49 | 44.99 | 42.09 | 44.54 | 4.420 | 4.963 | 70.42 | 67.6 |
| 1.5 | -11.86 | -9.07 | 2.75 | 40.20 | 37.49 | 41.49 | 4.131 | 4.809 | 73.11 | 66.9 |
| 1.6 | -11.49 | -7.76 | 0.23 | 35.55 | 34.33 | 38.25 | 3.890 | 4.633 | 75.14 | 66.0 |
| 1.7 | -10.09 | -6.77 | -1.53 | 31.85 | 32.28 | 34.47 | 3.695 | 4.448 | 76.64 | 64.8 |
| 1.8 | -8.36 | -6.27 | -2.04 | 29.52 | 30.80 | 30.82 | 3.558 | 4.269 | 77.88 | 63.6 |
| 1.9 | -7.18 | -6.20 | -1.78 | 28.42 | 29.62 | 27.99 | 3.469 | 4.134 | 79.60 | 62.6 |
| 2.0 | -7.01 | -6.69 | -1.34 | 27.73 | 28.54 | 25.94 | 3.380 | 4.054 | 82.18 | 62.0 |
| 2.1 | -7.55 | -7.63 | -0.96 | 26.64 | 27.02 | 24.43 | 3.256 | 3.998 | 85.09 | 61.8 |
| 2.2 | -8.09 | -8.34 | -0.77 | 24.99 | 24.82 | 23.22 | 3.105 | 3.921 | 87.43 | 61.5 |
| 2.3 | -8.31 | -8.31 | -0.64 | 23.24 | 22.52 | 22.08 | 2.965 | 3.813 | 88.89 | 60.9 |
| 2.4 | -8.47 | -7.86 | -0.35 | 21.52 | 20.70 | 21.15 | 2.853 | 3.701 | 90.04 | 60.2 |
| 2.5 | -8.55 | -7.50 | -0.18 | 19.57 | 19.24 | 20.68 | 2.752 | 3.603 | 91.30 | 59.7 |
| 2.6 | -8.12 | -7.24 | -0.57 | 17.46 | 17.75 | 20.36 | 2.642 | 3.506 | 92.39 | 59.2 |
| 2.7 | -7.16 | -6.73 | -1.34 | 15.63 | 16.18 | 19.55 | 2.528 | 3.386 | 92.66 | 58.3 |
| 2.8 | -5.91 | -5.88 | -1.78 | 14.27 | 14.82 | 18.15 | 2.435 | 3.233 | 91.75 | 56.7 |
| 2.9 | -4.56 | -4.88 | -1.55 | 13.41 | 13.87 | 16.76 | 2.394 | 3.066 | 90.11 | 54.6 |
| 3.0 | -3.29 | -3.95 | -1.01 | 13.05 | 13.28 | 15.84 | 2.405 | 2.921 | 88.82 | 52.5 |
| 3.1 | -2.32 | -3.15 | -0.50 | 13.11 | 12.91 | 15.27 | 2.441 | 2.819 | 88.58 | 50.9 |
| 3.2 | -1.78 | -2.45 | -0.08 | 13.31 | 12.70 | 14.92 | 2.478 | 2.753 | 89.30 | 49.8 |
| 3.3 | -1.56 | -1.84 | 0.15 | 13.41 | 12.69 | 14.76 | 2.508 | 2.715 | 90.82 | 49.2 |
| 3.4 | -1.42 | -1.45 | 0.14 | 13.29 | 12.89 | 14.56 | 2.520 | 2.694 | 92.85 | 48.8 |
| 3.5 | -1.11 | -1.42 | 0.15 | 13.12 | 13.14 | 14.09 | 2.518 | 2.671 | 94.75 | 48.4 |
| 3.6 | -0.68 | -1.66 | 0.49 | 13.19 | 13.19 | 13.62 | 2.523 | 2.643 | 96.42 | 48.0 |
| 3.7 | -0.45 | -1.92 | 1.02 | 13.61 | 12.95 | 13.51 | 2.541 | 2.628 | 98.56 | 47.9 |
| 3.8 | -0.67 | -2.02 | 1.38 | 14.11 | 12.60 | 13.78 | 2.556 | 2.640 | 101.68 | 48.1 |
| 3.9 | -1.26 | -2.02 | 1.43 | 14.33 | 12.30 | 14.19 | 2.550 | 2.668 | 105.46 | 48.5 |
| 4.0 | -1.88 | -2.00 | 1.22 | 14.17 | 12.05 | 14.59 | 2.524 | 2.695 | 109.24 | 49.0 |
| 4.1 | -2.34 | -1.97 | 0.78 | 13.80 | 11.85 | 14.88 | 2.488 | 2.714 | 112.80 | 49.3 |
| 4.2 | -2.65 | -1.99 | 0.23 | 13.37 | 11.72 | 14.98 | 2.446 | 2.730 | 116.23 | 49.6 |
| 4.3 | -2.85 | -2.11 | -0.32 | 12.96 | 11.58 | 14.94 | 2.399 | 2.742 | 119.50 | 49.9 |
| 4.4 | -3.00 | -2.26 | -0.85 | 12.57 | 11.33 | 14.82 | 2.348 | 2.748 | 122.57 | 50.1 |
| 4.5 | -3.11 | -2.33 | -1.41 | 12.18 | 11.02 | 14.63 | 2.295 | 2.748 | 125.31 | 50.2 |
| 4.6 | -3.09 | -2.30 | -1.95 | 11.84 | 10.73 | 14.35 | 2.247 | 2.738 | 127.67 | 50.2 |
| 4.7 | -3.06 | -2.22 | -2.45 | 11.72 | 10.54 | 13.99 | 2.211 | 2.733 | 130.17 | 50.2 |
| 4.8 | -3.30 | -2.17 | -2.91 | 11.72 | 10.49 | 13.55 | 2.174 | 2.742 | 133.40 | 50.5 |
| 4.9 | -3.79 | -2.26 | -3.29 | 11.48 | 10.53 | 13.06 | 2.119 | 2.758 | 136.96 | 51.0 |
| 5.0 | -4.15 | -2.55 | -3.59 | 10.89 | 10.51 | 12.58 | 2.050 | 2.762 | 139.99 | 51.5 |
| 5.1 | -4.17 | -2.90 | -3.88 | 10.26 | 10.30 | 12.10 | 1.979 | 2.751 | 142.18 | 51.8 |
| 5.2 | -4.04 | -3.18 | -4.13 | 9.86 | 9.93 | 11.57 | 1.915 | 2.729 | 143.85 | 51.9 |
| 5.3 | -4.01 | -3.32 | -4.29 | 9.61 | 9.52 | 11.02 | 1.857 | 2.706 | 145.34 | 52.0 |
| 5.4 | -4.08 | -3.38 | -4.37 | 9.32 | 9.14 | 10.53 | 1.802 | 2.682 | 146.76 | 52.0 |
| 5.5 | -4.12 | -3.42 | -4.49 | 8.96 | 8.81 | 10.08 | 1.747 | 2.657 | 148.13 | 52.1 |
| 5.6 | -4.07 | -3.48 | -4.63 | 8.60 | 8.46 | 9.55 | 1.688 | 2.628 | 149.16 | 52.2 |
| 5.7 | -3.97 | -3.46 | -4.64 | 8.34 | 8.05 | 8.92 | 1.632 | 2.585 | 149.36 | 52.0 |
| 5.8 | -3.93 | -3.29 | -4.46 | 8.17 | 7.68 | 8.36 | 1.592 | 2.535 | 149.02 | 51.5 |
| 5.9 | -4.01 | -3.05 | -4.19 | 7.99 | 7.47 | 7.96 | 1.567 | 2.491 | 148.97 | 51.0 |
| 6.0 | -4.11 | -2.90 | -3.96 | 7.67 | 7.42 | 7.71 | 1.546 | 2.458 | 149.49 | 50.6 |
| 6.1 | -4.08 | -2.89 | -3.80 | 7.28 | 7.38 | 7.54 | 1.522 | 2.430 | 150.25 | 50.4 |
| 6.2 | -3.93 | -2.93 | -3.71 | 6.97 | 7.28 | 7.38 | 1.500 | 2.403 | 150.99 | 50.1 |
| 6.3 | -3.76 | -2.95 | -3.65 | 6.77 | 7.14 | 7.21 | 1.481 | 2.377 | 151.76 | 49.8 |
| 6.4 | -3.65 | -2.95 | -3.61 | 6.67 | 7.03 | 7.07 | 1.468 | 2.358 | 152.95 | 49.6 |
| 6.5 | -3.64 | -3.02 | -3.64 | 6.62 | 6.96 | 6.94 | 1.452 | 2.355 | 155.13 | 49.8 |
| 6.6 | -3.75 | -3.18 | -3.74 | 6.49 | 6.83 | 6.73 | 1.417 | 2.359 | 157.77 | 50.3 |
| 6.7 | -3.85 | -3.31 | -3.80 | 6.22 | 6.59 | 6.39 | 1.363 | 2.348 | 159.42 | 50.9 |
| 6.8 | -3.84 | -3.36 | -3.72 | 5.90 | 6.29 | 6.05 | 1.312 | 2.316 | 159.61 | 51.0 |
| 6.9 | -3.72 | -3.34 | -3.59 | 5.63 | 6.01 | 5.77 | 1.275 | 2.275 | 159.11 | 50.8 |
| 7.0 | -3.61 | -3.26 | -3.43 | 5.43 | 5.76 | 5.53 | 1.248 | 2.234 | 158.47 | 50.3 |
| 7.1 | -3.50 | -3.14 | -3.23 | 5.27 | 5.59 | 5.35 | 1.232 | 2.192 | 157.74 | 49.7 |
| 7.2 | -3.39 | -3.04 | -3.02 | 5.14 | 5.50 | 5.30 | 1.231 | 2.160 | 157.61 | 49.0 |
| 7.3 | -3.32 | -3.03 | -2.95 | 5.06 | 5.47 | 5.34 | 1.231 | 2.149 | 159.00 | 48.7 |
| 7.4 | -3.31 | -3.11 | -3.04 | 4.97 | 5.39 | 5.31 | 1.214 | 2.151 | 161.36 | 49.1 |
| 7.5 | -3.32 | -3.21 | -3.12 | 4.85 | 5.22 | 5.14 | 1.181 | 2.147 | 163.21 | 49.6 |
| 7.6 | -3.33 | -3.27 | -3.10 | 4.70 | 5.00 | 4.94 | 1.145 | 2.131 | 164.18 | 49.9 |
| 7.7 | -3.33 | -3.28 | -3.05 | 4.53 | 4.76 | 4.79 | 1.111 | 2.111 | 164.72 | 50.1 |
| 7.8 | -3.29 | -3.24 | -3.03 | 4.34 | 4.52 | 4.66 | 1.080 | 2.087 | 164.97 | 50.3 |
| 7.9 | -3.22 | -3.16 | -3.03 | 4.18 | 4.33 | 4.48 | 1.051 | 2.060 | 164.95 | 50.3 |
| 8.0 | -3.17 | -3.10 | -2.98 | 4.08 | 4.18 | 4.28 | 1.027 | 2.034 | 164.96 | 50.2 |
| 8.1 | -3.18 | -3.08 | -2.88 | 3.95 | 4.03 | 4.11 | 1.001 | 2.012 | 165.18 | 50.3 |
| 8.2 | -3.19 | -3.06 | -2.77 | 3.77 | 3.83 | 3.99 | 0.971 | 1.988 | 165.25 | 50.5 |
| 8.3 | -3.15 | -3.00 | -2.69 | 3.54 | 3.59 | 3.89 | 0.939 | 1.957 | 164.60 | 50.6 |
| 8.4 | -3.05 | -2.85 | -2.61 | 3.34 | 3.35 | 3.82 | 0.914 | 1.917 | 163.19 | 50.3 |
| 8.5 | -2.93 | -2.62 | -2.57 | 3.19 | 3.18 | 3.76 | 0.900 | 1.876 | 161.62 | 49.7 |
| 8.6 | -2.83 | -2.39 | -2.56 | 3.06 | 3.15 | 3.68 | 0.894 | 1.842 | 160.56 | 48.9 |
| 8.7 | -2.73 | -2.26 | -2.56 | 2.93 | 3.21 | 3.59 | 0.891 | 1.819 | 160.41 | 48.4 |
| 8.8 | -2.63 | -2.25 | -2.56 | 2.80 | 3.25 | 3.47 | 0.880 | 1.803 | 160.84 | 48.3 |
| 8.9 | -2.51 | -2.26 | -2.56 | 2.67 | 3.21 | 3.32 | 0.860 | 1.784 | 160.91 | 48.4 |
| 9.0 | -2.36 | -2.25 | -2.53 | 2.57 | 3.14 | 3.15 | 0.841 | 1.757 | 160.23 | 48.2 |
| 9.1 | -2.21 | -2.24 | -2.45 | 2.53 | 3.10 | 2.98 | 0.829 | 1.729 | 159.45 | 47.7 |
| 9.2 | -2.10 | -2.28 | -2.34 | 2.53 | 3.02 | 2.83 | 0.819 | 1.706 | 159.12 | 47.4 |
| 9.3 | -2.06 | -2.31 | -2.21 | 2.54 | 2.89 | 2.71 | 0.805 | 1.686 | 158.91 | 47.2 |
| 9.4 | -2.06 | -2.29 | -2.08 | 2.49 | 2.74 | 2.62 | 0.788 | 1.662 | 158.38 | 47.1 |
| 9.5 | -2.05 | -2.24 | -1.95 | 2.38 | 2.61 | 2.58 | 0.772 | 1.635 | 157.44 | 46.9 |
| 9.6 | -1.97 | -2.19 | -1.85 | 2.26 | 2.50 | 2.58 | 0.761 | 1.606 | 156.28 | 46.5 |
| 9.7 | -1.85 | -2.13 | -1.80 | 2.19 | 2.38 | 2.57 | 0.754 | 1.579 | 155.28 | 45.9 |
| 9.8 | -1.76 | -2.06 | -1.78 | 2.18 | 2.27 | 2.54 | 0.747 | 1.558 | 154.71 | 45.5 |
| 9.9 | -1.74 | -1.99 | -1.75 | 2.16 | 2.17 | 2.47 | 0.738 | 1.539 | 154.41 | 45.3 |
| 10.0 | -1.73 | -1.93 | -1.70 | 2.10 | 2.09 | 2.41 | 0.724 | 1.519 | 153.97 | 45.3 |
| 10.1 | -1.69 | -1.88 | -1.63 | 2.00 | 1.99 | 2.36 | 0.708 | 1.495 | 153.05 | 45.2 |
| 10.2 | -1.62 | -1.81 | -1.58 | 1.90 | 1.87 | 2.34 | 0.694 | 1.467 | 151.71 | 45.0 |
| 10.5 | -1.34 | -1.56 | -1.58 | 1.67 | 1.60 | 2.17 | 0.654 | 1.386 | 147.46 | 44.0 |
| 11.0 | -0.98 | -0.90 | -1.29 | 1.52 | 1.36 | 1.70 | 0.633 | 1.207 | 134.60 | 38.5 |
| 11.5 | -0.50 | -0.46 | -0.75 | 1.55 | 1.47 | 1.53 | 0.725 | 1.047 | 122.09 | 28.8 |
| 12.0 | -0.47 | -0.36 | -0.44 | 1.70 | 1.49 | 1.70 | 0.794 | 1.026 | 124.79 | 25.6 |
| 12.5 | -0.27 | -0.08 | -0.34 | 1.54 | 1.46 | 1.69 | 0.822 | 0.951 | 120.55 | 22.2 |
| 13.0 | -0.14 | 0.05 | -0.26 | 1.64 | 1.74 | 1.64 | 0.884 | 0.948 | 124.95 | 20.6 |
| 13.5 | -0.16 | -0.03 | -0.25 | 1.61 | 1.71 | 1.63 | 0.869 | 0.949 | 129.83 | 20.9 |
| 14.0 | -0.04 | -0.02 | -0.14 | 1.57 | 1.65 | 1.54 | 0.872 | 0.910 | 129.12 | 19.5 |
| 14.5 | -0.01 | 0.21 | -0.02 | 1.50 | 1.63 | 1.50 | 0.895 | 0.862 | 126.68 | 17.5 |
| 15.0 | 0.10 | 0.11 | 0.07 | 1.53 | 1.82 | 1.50 | 0.926 | 0.872 | 132.60 | 17.2 |
| 15.5 | 0.20 | -0.02 | 0.14 | 1.55 | 1.70 | 1.62 | 0.931 | 0.873 | 137.14 | 17.1 |
| 16.0 | 0.16 | 0.06 | 0.24 | 1.66 | 1.73 | 1.70 | 0.963 | 0.882 | 143.00 | 16.8 |
| 16.5 | 0.09 | 0.03 | 0.06 | 1.66 | 1.73 | 1.86 | 0.952 | 0.919 | 153.69 | 18.2 |
| 17.0 | 0.19 | -0.18 | -0.06 | 1.80 | 1.75 | 1.84 | 0.944 | 0.951 | 163.92 | 19.5 |
| 17.5 | -0.27 | -0.24 | -0.40 | 1.69 | 1.59 | 1.73 | 0.835 | 1.001 | 177.53 | 23.5 |
| 18.0 | -0.21 | -0.32 | -0.32 | 1.50 | 1.33 | 1.41 | 0.761 | 0.929 | 169.40 | 23.3 |

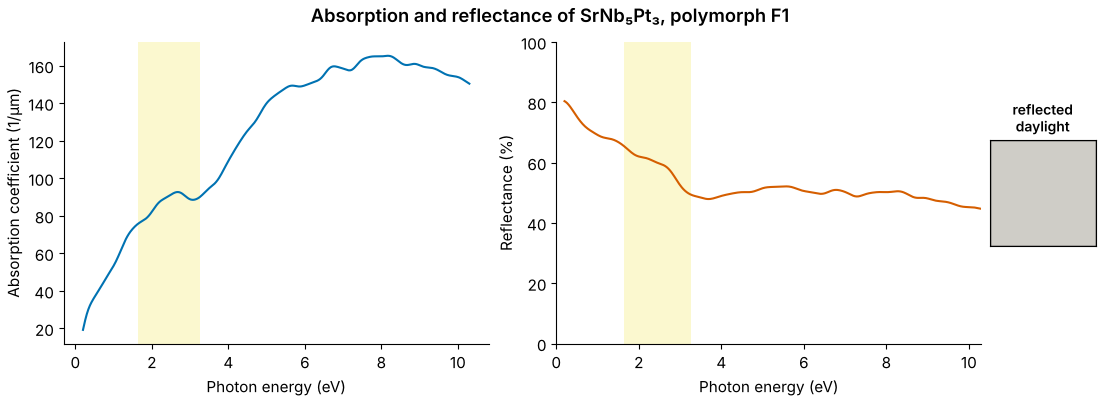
The absorption coefficient of the mean permittivity (left), and the reflectance face on as a mean over polarisations, smoothed by 0.05 eV (middle). Yellow marks the visible range. The square is the colour of reflected daylight.

Reflected daylight has the CIELAB coordinates L* 82, a* -1, b* 3, which is light grey.

### Energy loss and films

A fast electron loses energy in proportion to −Im(1/ε), which peaks at a plasmon, where ε₁ passes through zero. A peak at which ε₁ stays far from zero comes from transitions between bands, and the main plasmon can lie above the range shown. Local fields, which are left out, move such peaks. The curve is highest near the end of its range, and isn't reliable there, since local fields can damp such a rise strongly and the calculated bands are running out.

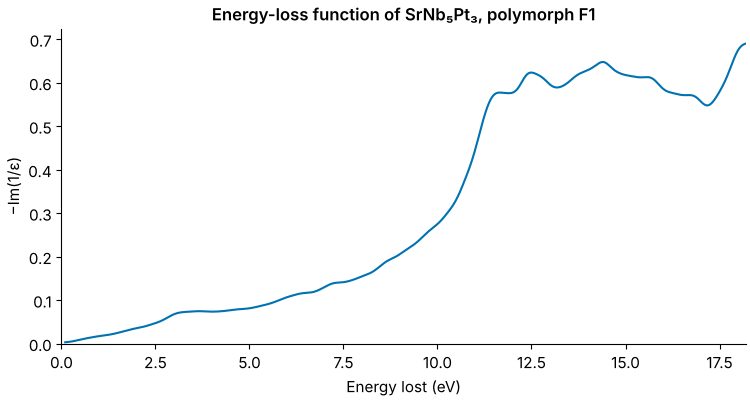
The loss function of the mean permittivity, as fast electrons would see it at small angles, smoothed by 0.1 eV.

| Peak (eV) | −Im(1/ε) | ε₁ there | ε₂ there |
| --- | --- | --- | --- |
| 14.40 | 0.65 | 0.02 | 1.53 |



A free-standing film of thickness d passes the share |(1 − r²) e^(iδ) / (1 − r² e^(2iδ))|² of the light, with r = (√ε − 1)/(√ε + 1) and δ = 2π √ε d/λ. The table gives it in %, for the mean permittivity.

| Wavelength (nm) | 5 nm | 20 nm | 50 nm |
| --- | --- | --- | --- |
| 193 | 38.0 | 4.0 | 0.0 |
| 248 | 32.5 | 3.8 | 0.1 |
| 355 | 39.0 | 7.6 | 0.5 |
| 405 | 41.9 | 8.6 | 0.7 |
| 486 | 37.3 | 6.6 | 0.5 |
| 589 | 34.4 | 6.0 | 0.5 |
| 656 | 34.6 | 6.3 | 0.6 |
| 1064 | 31.7 | 5.8 | 0.9 |
| 1550 | 34.4 | 6.8 | 1.4 |
| 2500 | 34.9 | 7.0 | 1.5 |

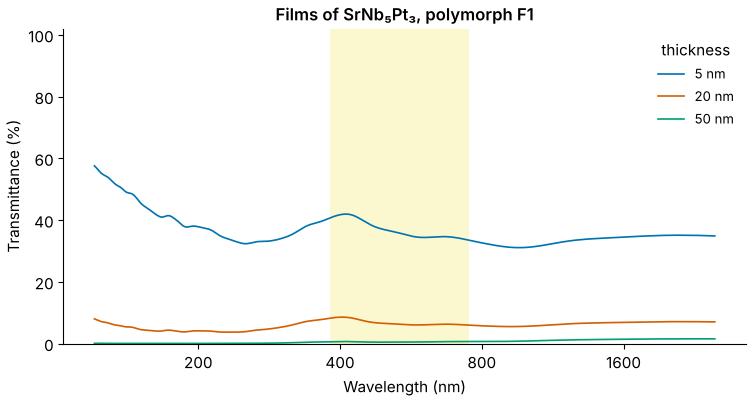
The transmittance of free-standing films of fine grains. Yellow marks the visible range.

### Error bars

Each value was found again on each mesh alone. Its error bar is their standard deviation. The meshes are close to each other, and all have the same count along a₃, so that covers only part of the sampling's error, and not the smearing, the functional or the assumed damping. Every mesh has the carriers' plasma energies, whose own error is left out.

|  | Value | 3×2×2 | 3×3×2 | 4×3×2 | ± |
| --- | --- | --- | --- | --- | --- |
| Reflectance at 193 nm (%) | 49.6 | 49.1 | 49.9 | 49.8 | 0.4 |
| Reflectance at 450 nm (%) | 57.5 | 57.3 | 57.8 | 57.6 | 0.2 |
| Reflectance at 589 nm (%) | 61.8 | 61.8 | 61.5 | 61.9 | 0.2 |
| Reflectance at 1550 nm (%) | 70.9 | 69.7 | 71.0 | 71.9 | 1.1 |

### Limits

n, k, α, the loss function and the films use the plain mean of ε, which is rough wherever ε₁ has unlike signs along the axes.

Further known sources of error: the limited number of empty bands.
